# Thermoelectric transport: ZnFeNiI6, polymorph F3

The bands are VASP's, in r²SCAN, with a Hubbard U where the polymorph has one.

The nominal charges in ZnFeNiI6 are Zn +2, Fe +2, Ni +2 and I -1.

## Thermoelectric transport in ZnFeNiI6 (F3)

The values are those of one ordering, F3-15, which stands for 76% of the polymorph at 300 K. The other orderings are left out, and so is the scattering by disorder. The bands, and any rates of scattering, are those of the calculation of the carriers.

### From the bands alone

The Seebeck coefficient S is the mean entropy that a carrier takes with it, over its charge. It depends on how the time between collisions changes with energy, and not on its size, so with few carriers, all of one kind, the bands nearly settle it. Rigid bands are filled to each doping. Two simple models show how much it hangs on the scattering: one time for all carriers, and a rate in proportion to the density of states, as sound waves give. σ/τ is the conductivity for each second of that one time. A mean S is tr(σS)/tr σ, in which each direction counts by its conductivity, so off-diagonal terms can put it outside the three entries shown. The second model's rate can turn the sign of S, which is that model's doing and no prediction. Where heat excites about as many carriers as the doping gives, electrons and holes cancel in S, which then hangs on the gap and on the ratio of their times.

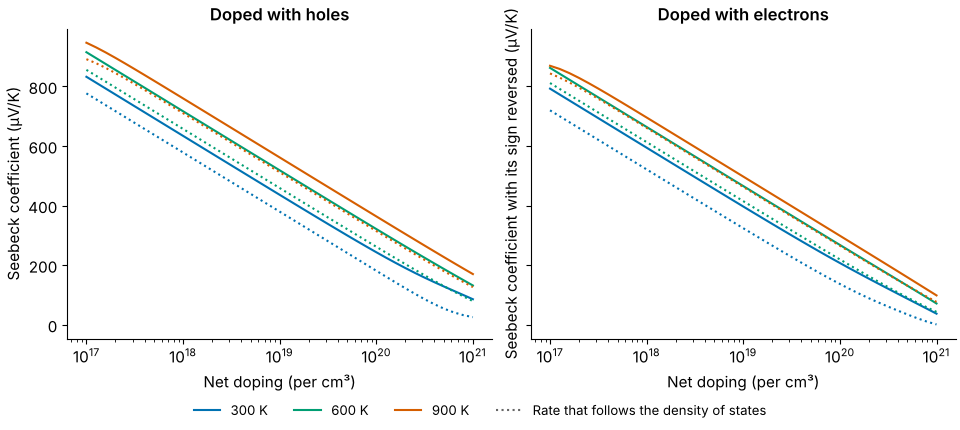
The Seebeck coefficient of ZnFeNiI6 (F3) from its bands alone, for grains side by side. Solid lines give every carrier the same time between collisions, and dotted ones a rate of scattering in proportion to the density of states.

With holes, BoltzTraP2's sums give the following, with S in μV/K:

| T (K) | Net doping per cm³ | Fermi level into the band (eV) | S xx | S yy | S zz | Mean S | Mean S in the second model | σ/τ (S/(m s)) |
| --- | --- | --- | --- | --- | --- | --- | --- | --- |
| 300 | 10¹⁷ | −0.193 | +829 | +844 | +827 | +833 | +777 | 1.73×10¹⁵ |
| 300 | 3×10¹⁷ | −0.165 | +735 | +749 | +733 | +738 | +682 | 5.18×10¹⁵ |
| 300 | 10¹⁸ | −0.134 | +631 | +646 | +630 | +634 | +578 | 1.73×10¹⁶ |
| 300 | 3×10¹⁸ | −0.105 | +536 | +551 | +535 | +540 | +484 | 5.17×10¹⁶ |
| 300 | 10¹⁹ | −0.073 | +433 | +448 | +432 | +436 | +380 | 1.72×10¹⁷ |
| 300 | 3×10¹⁹ | −0.044 | +339 | +355 | +338 | +343 | +285 | 5.13×10¹⁷ |
| 300 | 10²⁰ | −0.009 | +237 | +257 | +239 | +244 | +181 | 1.67×10¹⁸ |
| 300 | 3×10²⁰ | +0.030 | +153 | +177 | +154 | +162 | +90 | 4.70×10¹⁸ |
| 300 | 10²¹ | +0.086 | +75 | +98 | +67 | +86 | +26 | 1.26×10¹⁹ |
| 600 | 10¹⁷ | −0.446 | +905 | +927 | +945 | +915 | +856 | 1.17×10¹⁵ |
| 600 | 3×10¹⁷ | −0.390 | +811 | +833 | +851 | +821 | +761 | 3.52×10¹⁵ |
| 600 | 10¹⁸ | −0.327 | +707 | +729 | +748 | +717 | +657 | 1.17×10¹⁶ |
| 600 | 3×10¹⁸ | −0.271 | +613 | +634 | +654 | +622 | +563 | 3.51×10¹⁶ |
| 600 | 10¹⁹ | −0.208 | +509 | +531 | +550 | +519 | +459 | 1.17×10¹⁷ |
| 600 | 3×10¹⁹ | −0.151 | +414 | +436 | +456 | +424 | +365 | 3.49×10¹⁷ |
| 600 | 10²⁰ | −0.087 | +312 | +333 | +355 | +322 | +262 | 1.14×10¹⁸ |
| 600 | 3×10²⁰ | −0.024 | +219 | +241 | +269 | +229 | +170 | 3.26×10¹⁸ |
| 600 | 10²¹ | +0.055 | +122 | +141 | +194 | +132 | +80 | 9.19×10¹⁸ |
| 900 | 10¹⁷ | −0.723 | +937 | +955 | +1045 | +947 | +892 | 8.52×10¹⁴ |
| 900 | 3×10¹⁷ | −0.638 | +853 | +871 | +953 | +863 | +812 | 2.53×10¹⁵ |
| 900 | 10¹⁸ | −0.545 | +750 | +769 | +851 | +760 | +710 | 8.43×10¹⁵ |
| 900 | 3×10¹⁸ | −0.459 | +656 | +674 | +756 | +666 | +616 | 2.53×10¹⁶ |
| 900 | 10¹⁹ | −0.366 | +552 | +571 | +653 | +562 | +512 | 8.41×10¹⁶ |
| 900 | 3×10¹⁹ | −0.280 | +457 | +476 | +559 | +467 | +418 | 2.51×10¹⁷ |
| 900 | 10²⁰ | −0.185 | +354 | +373 | +457 | +364 | +315 | 8.27×10¹⁷ |
| 900 | 3×10²⁰ | −0.096 | +260 | +279 | +367 | +270 | +222 | 2.39×10¹⁸ |
| 900 | 10²¹ | +0.011 | +160 | +177 | +279 | +170 | +126 | 7.05×10¹⁸ |

With four different tenths of the k-points left out of the fit, the mean S at 300 K and 10¹⁹ holes per cm³ is +435.5, +438.2, +434.7 and +435.5.

With electrons, BoltzTraP2's sums give the following, with S in μV/K:

| T (K) | Net doping per cm³ | Fermi level into the band (eV) | S xx | S yy | S zz | Mean S | Mean S in the second model | σ/τ (S/(m s)) |
| --- | --- | --- | --- | --- | --- | --- | --- | --- |
| 300 | 10¹⁷ | −0.178 | −800 | −788 | −797 | −793 | −720 | 1.32×10¹⁵ |
| 300 | 3×10¹⁷ | −0.150 | −705 | −693 | −703 | −698 | −625 | 3.95×10¹⁵ |
| 300 | 10¹⁸ | −0.119 | −602 | −590 | −599 | −594 | −522 | 1.32×10¹⁶ |
| 300 | 3×10¹⁸ | −0.090 | −507 | −495 | −505 | −500 | −427 | 3.94×10¹⁶ |
| 300 | 10¹⁹ | −0.058 | −404 | −392 | −402 | −397 | −324 | 1.31×10¹⁷ |
| 300 | 3×10¹⁹ | −0.028 | −311 | −300 | −311 | −304 | −232 | 3.87×10¹⁷ |
| 300 | 10²⁰ | +0.008 | −214 | −203 | −214 | −207 | −137 | 1.23×10¹⁸ |
| 300 | 3×10²⁰ | +0.049 | −131 | −120 | −131 | −125 | −64 | 3.21×10¹⁸ |
| 300 | 10²¹ | +0.111 | −43 | −33 | −56 | −37 | −1 | 6.86×10¹⁸ |
| 600 | 10¹⁷ | −0.422 | −867 | −859 | −874 | −862 | −812 | 8.01×10¹⁴ |
| 600 | 3×10¹⁷ | −0.365 | −772 | −765 | −779 | −768 | −717 | 2.40×10¹⁵ |
| 600 | 10¹⁸ | −0.303 | −668 | −661 | −675 | −664 | −613 | 8.01×10¹⁵ |
| 600 | 3×10¹⁸ | −0.246 | −574 | −566 | −581 | −569 | −519 | 2.40×10¹⁶ |
| 600 | 10¹⁹ | −0.183 | −470 | −463 | −477 | −466 | −415 | 7.97×10¹⁶ |
| 600 | 3×10¹⁹ | −0.125 | −375 | −368 | −383 | −371 | −321 | 2.37×10¹⁷ |
| 600 | 10²⁰ | −0.060 | −272 | −265 | −280 | −268 | −219 | 7.61×10¹⁷ |
| 600 | 3×10²⁰ | +0.004 | −178 | −172 | −187 | −175 | −131 | 2.06×10¹⁸ |
| 600 | 10²¹ | +0.093 | −72 | −71 | −86 | −72 | −43 | 4.90×10¹⁸ |
| 900 | 10¹⁷ | −0.684 | −869 | −869 | −779 | −869 | −844 | 5.56×10¹⁴ |
| 900 | 3×10¹⁷ | −0.599 | −798 | −796 | −797 | −797 | −763 | 1.64×10¹⁵ |
| 900 | 10¹⁸ | −0.506 | −697 | −695 | −704 | −696 | −661 | 5.46×10¹⁵ |
| 900 | 3×10¹⁸ | −0.420 | −603 | −600 | −610 | −601 | −566 | 1.64×10¹⁶ |
| 900 | 10¹⁹ | −0.327 | −499 | −496 | −506 | −498 | −463 | 5.44×10¹⁶ |
| 900 | 3×10¹⁹ | −0.241 | −404 | −402 | −412 | −403 | −368 | 1.62×10¹⁷ |
| 900 | 10²⁰ | −0.145 | −300 | −298 | −308 | −299 | −265 | 5.25×10¹⁷ |
| 900 | 3×10²⁰ | −0.053 | −205 | −203 | −213 | −204 | −173 | 1.46×10¹⁸ |
| 900 | 10²¹ | +0.065 | −97 | −100 | −106 | −99 | −77 | 3.74×10¹⁸ |

With four different tenths of the k-points left out of the fit, the mean S at 300 K and 10¹⁹ electrons per cm³ is −396.4, −396.1, −396.9 and −396.8.

### Limits

The error bar on a Seebeck coefficient from the bands alone is its largest change when a tenth of the k-points is left out of the fit. That covers the sampling alone, and not the functional or the model. Along [0 0 1] the holes' mass is over 3, so their motion that way would be by hopping, and band transport's values along it aren't to be believed. Along [0 0 1] the electrons' mass is over 3, so their motion that way would be by hopping, and band transport's values along it aren't to be believed. Two of the holes' bands meet within 0.1 eV of the edge. The series rounds such a crossing, which can move the mass by more than its error bar. Two of the electrons' bands meet within 0.1 eV of the edge. The series rounds such a crossing, which can move the mass by more than its error bar. U − J is 2.2 eV on Fe d, as fixed by matching HSE06's moment in this compound; 2.3 eV on Ni d, as fixed by matching HSE06's moment in this compound. The moments were started parallel, which needn't be the lowest order, and the cell ended with 24.0 μB. That state is kept at every temperature. That parts the two spins' edges by 58 meV for holes and over 1.2 eV for electrons. Once heat disorders the moments both spins would count alike, which can double a band's effective density of states and add up to (k/e) ln 2 to the size of its Seebeck coefficient. Any open shell's filling is the one in which the run settled, and wasn't compared with others. No power factor is given. Moments that heat has disordered would scatter the carriers and change their bands, which this calculation leaves out. The bands are taken as rigid, and as they are at 0 K. Whether the crystal can be doped so far, or survives these temperatures, isn't decided here.
